# Inelastic neutron scattering: Ca3Sc2Cr2S3F18, polymorph F1

The nominal charges in Ca3Sc2Cr2S3F18 are Ca +2, Sc +3, Cr +6, S -2 and F -1.

The phonons here are calculated in the learned interatomic potential that was used for the structure search.

A neutron that creates a phonon loses that phonon's energy, so the scattering at each momentum transfer Q maps the spectrum. For one mode of angular frequency ω and eigenvector e, the strength is |Σ b·exp(−Q·U·Q/2)·(Q·e)/√m|²·(n + 1)·ħ/(2ω). Σ runs over the primitive cell's N atoms, b is the natural element's coherent scattering length in pymatgen's table, U the atom's mean square displacement, m its mass and n the mode's occupation. The dynamical matrix is taken at Q with the atoms' positions in its phases, so e already holds the phase factor through which the atoms interfere. S(Q, E) is the sum of the strengths in an energy bin, averaged over the directions of Q, and divided by N and by the bin's width. Modes under 0.1 THz are left out.

Polymorph F1's values are those of ordering F1-1 (P1, 56 atoms) alone. It stands for 99% of the weight at 300 K, which is its own and that of any other orderings that weren't calculated and are assigned to it. It is periodic, so disorder among the sites isn't included.

## Polymorph F1

The phonons are the learned potential's, from a supercell of 2576 atoms. In each of 40 shells of Q, 0.25 1/Å thick, 100 vectors were drawn at random. The table gives S(Q, E) in thousandths of fm² per meV and atom, averaged over ranges of Q in 1/Å. Empty rows are skipped. Below the optical modes the scattering comes from few of the vectors, and is the least sure. Warming fills the low modes, but its thermal factor also weakens every one-phonon line, so the warm spectrum can lie under the cold one at high energies.

| Energy (meV) | 20 K, Q 0 to 2 | 20 K, Q 2 to 4 | 20 K, Q 4 to 6 | 20 K, Q 6 to 8 | 20 K, Q 8 to 10 | 300 K, Q 2 to 10 |
| --- | --- | --- | --- | --- | --- | --- |
| 0.0 to 2.1 | 0.1 | 3.4 | 8.5 | 14.6 | 44.5 | 120.2 |
| 2.1 to 4.2 | 0.7 | 9.5 | 21.4 | 43.1 | 62.5 | 160.7 |
| 4.2 to 6.4 | 1.2 | 16.3 | 34.2 | 75.0 | 96.3 | 179.7 |
| 6.4 to 8.5 | 2.1 | 25.9 | 61.8 | 124.1 | 177.3 | 236.9 |
| 8.5 to 10.6 | 2.2 | 27.9 | 67.9 | 121.8 | 164.3 | 192.7 |
| 10.6 to 12.7 | 2.4 | 36.7 | 87.4 | 167.0 | 226.0 | 215.8 |
| 12.7 to 14.9 | 2.5 | 35.5 | 84.5 | 156.6 | 214.2 | 184.9 |
| 14.9 to 17.0 | 2.3 | 31.3 | 74.4 | 135.7 | 194.8 | 150.4 |
| 17.0 to 19.1 | 2.4 | 31.1 | 73.7 | 131.8 | 188.6 | 133.6 |
| 19.1 to 21.2 | 2.3 | 27.8 | 68.5 | 118.9 | 165.9 | 112.0 |
| 21.2 to 23.4 | 2.3 | 24.5 | 54.7 | 104.1 | 150.1 | 91.7 |
| 23.4 to 25.5 | 2.2 | 22.4 | 53.6 | 100.4 | 141.3 | 82.8 |
| 25.5 to 27.6 | 2.4 | 22.9 | 53.8 | 100.2 | 144.3 | 79.4 |
| 27.6 to 29.7 | 2.4 | 20.3 | 49.3 | 90.0 | 129.4 | 68.9 |
| 29.7 to 31.9 | 2.2 | 17.4 | 41.5 | 78.9 | 109.7 | 57.4 |
| 31.9 to 34.0 | 2.3 | 15.8 | 39.5 | 75.1 | 103.2 | 52.4 |
| 34.0 to 36.1 | 2.5 | 14.1 | 35.2 | 65.7 | 94.7 | 45.4 |
| 36.1 to 38.2 | 2.1 | 11.3 | 28.7 | 53.8 | 75.5 | 35.9 |
| 38.2 to 40.4 | 2.5 | 12.7 | 31.4 | 62.0 | 86.7 | 40.1 |
| 40.4 to 42.5 | 2.3 | 11.2 | 28.9 | 53.4 | 74.8 | 34.6 |
| 42.5 to 44.6 | 1.5 | 7.9 | 20.8 | 39.7 | 55.9 | 25.7 |
| 44.6 to 46.7 | 1.2 | 7.4 | 19.5 | 36.0 | 52.8 | 24.0 |
| 46.7 to 48.8 | 1.0 | 6.1 | 15.7 | 30.2 | 43.7 | 19.4 |
| 48.8 to 51.0 | 1.1 | 5.9 | 16.8 | 29.3 | 43.4 | 19.2 |
| 51.0 to 53.1 | 0.6 | 4.4 | 11.6 | 20.8 | 30.3 | 13.5 |
| 53.1 to 55.2 | 1.0 | 5.4 | 16.0 | 27.1 | 41.6 | 17.7 |
| 55.2 to 57.3 | 1.0 | 5.8 | 18.0 | 26.8 | 44.7 | 18.7 |
| 57.3 to 59.5 | 1.1 | 5.4 | 16.4 | 25.1 | 42.0 | 17.3 |
| 59.5 to 61.6 | 0.9 | 4.4 | 13.7 | 20.8 | 35.5 | 14.3 |
| 61.6 to 63.7 | 0.9 | 4.1 | 12.3 | 19.5 | 33.3 | 13.1 |
| 63.7 to 65.8 | 0.6 | 3.1 | 9.2 | 14.4 | 24.4 | 9.6 |
| 65.8 to 68.0 | 0.3 | 2.0 | 5.1 | 7.1 | 14.4 | 5.4 |
| 68.0 to 70.1 | 0.6 | 2.8 | 7.8 | 12.3 | 22.1 | 8.4 |
| 70.1 to 72.2 | 0.9 | 3.1 | 8.9 | 14.4 | 23.8 | 9.2 |
| 72.2 to 74.3 | 1.2 | 3.6 | 10.7 | 18.0 | 28.4 | 11.0 |
| 74.3 to 76.5 | 0.5 | 2.0 | 5.5 | 8.4 | 13.8 | 5.4 |
| 76.5 to 78.6 | 0.4 | 1.3 | 3.5 | 5.9 | 9.2 | 3.5 |
| 78.6 to 80.7 | 0.3 | 0.9 | 2.9 | 4.3 | 7.3 | 2.7 |
| 80.7 to 82.8 | 0.0 | 0.0 | 0.1 | 0.1 | 0.3 | 0.1 |

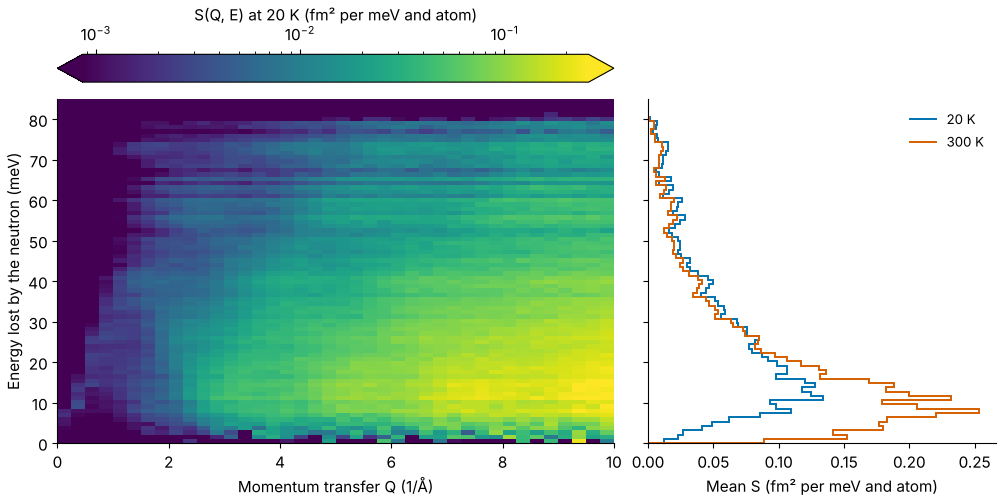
The coherent one-phonon scattering by a powder of F1 at 20 K (left, on a logarithmic scale), and its mean over Q from 2 to 10 1/Å at two temperatures (right). The speckle comes from sampling 100 vectors in each shell of Q.

These are the peaks of the mean spectrum at 20 K. A peak is a bin, 1.06 meV wide, that stands over three combined standard errors above the dip between it and any higher one. The search starts after the first bin that lies wholly above 0.1 THz, and at most the ten highest are listed.

| Energy (meV) | THz | S (fm² per meV and atom) | Standard error of S over ten batches of directions |
| --- | --- | --- | --- |
| 8.0 | 1.93 | 0.1091 | ±0.0023 |
| 11.1 | 2.70 | 0.1342 | ±0.0016 |
| 14.3 | 3.47 | 0.1277 | ±0.0020 |
| 17.5 | 4.24 | 0.1063 | ±0.0015 |
| 26.0 | 6.29 | 0.0851 | ±0.0009 |
| 32.4 | 7.83 | 0.0589 | ±0.0008 |
| 39.8 | 9.63 | 0.0496 | ±0.0004 |
| 45.1 | 10.91 | 0.0323 | ±0.0003 |
| 55.7 | 13.48 | 0.0285 | ±0.0003 |
| 60.0 | 14.51 | 0.0260 | ±0.0003 |

## Limits

As a test, six supercells were drawn from the harmonic phonons' own distribution of displacements, with zero-point motion. This is the rms force that the harmonic constants miss in them, as a share of the whole, at the first of 100, 300 and 600 K where it passes 40%. The test's supercell is smaller than the phonons', and has harmonic constants of its own. A large share need not shift an element's mean frequency much.

| T (K) | All atoms of F1 | F | S | Ca | Sc | Cr |
| --- | --- | --- | --- | --- | --- | --- |
| 600 | 36% | 36% | 35% | 48% | 34% | 30% |

The bars cover the sampling alone. Incoherent scattering, absorption, scattering by several phonons and the modes' widths are left out, as is which Q and E an instrument can reach. For Ca in F1 48% of the rms force isn't harmonic at 600 K, so that element's motion is rough from there. No separate long-range electric term is added to the phonons, so the splitting of longitudinal from transverse optical modes is missing at Γ and rough near it. The potential has no spins, and magnetic scattering is left out.
